# Vibrations at the zone centre, in DFT: SrLi2ThO4, polymorph F1

The nominal charges in SrLi2ThO4 are Sr +2, Li +1, Th +4 and O -2.

The state of this polymorph that was run is F1-1.

## The relaxed cell

Frequencies are curvatures of the energy at its minimum, and a low one moves a lot with a small error in the structure. So the cell and the atoms were relaxed again with the settings that give the forces: r²SCAN+rVV10 in our DFT code, with projector-augmented waves up to 500 eV and a mesh of 4×4×4 k-points through Γ. All the runs here are without spin polarisation or spin–orbit coupling. Our DFT code's steps follow, between which the energy can also shift slightly as the basis follows the cell. The aim was forces under 0.004 eV/Å and stresses under 0.01 GPa.

| Step | Energy above the lowest (meV/atom) | Largest force component (eV/Å) | Pressure (GPa) |
| --- | --- | --- | --- |
| 1 | 0.065 | 0.0222 | -0.315 |
| 2 | 0.009 | 0.0155 | 0.026 |
| 3 | 0.004 | 0.0076 | 0.028 |
| 4 | 0.000 | 0.0049 | 0.002 |
| 5 | 0.000 | 0.0022 | 0.002 |
| 6 | 0.008 | 0.0022 | 0.002 |

The volume went from 12.861 to 12.836 Å³ per atom. The total energy at rest is -2436.4886 eV per atom, which compares only with runs of the same build and settings. The space group is P-1 and the point group -1. The gap on this mesh is 4.56 eV. The primitive cell that it returned, averaged over that symmetry, has these vectors, as rows in Å. They fix the Cartesian axes x, y and z of every tensor below:

```
 5.8024   0.0015  -0.0012
-1.1791   5.7191  -0.0029
-0.0251  -0.4140   6.1890
```

| Atom | Fractional coordinates in the primitive cell |
| --- | --- |
| Li1 | 0.62352 0.09424 0.36490 |
| Li2 | 0.37648 0.90576 0.63510 |
| Li3 | 0.67857 0.70982 0.14795 |
| Li4 | 0.32143 0.29018 0.85205 |
| O1 | 0.91580 0.50857 0.21133 |
| O2 | 0.08550 0.99923 0.76884 |
| O3 | 0.56696 0.24732 0.63894 |
| O4 | 0.43715 0.19608 0.12018 |
| O5 | 0.56285 0.80392 0.87982 |
| O6 | 0.43304 0.75268 0.36106 |
| O7 | 0.91450 0.00077 0.23116 |
| O8 | 0.08420 0.49143 0.78867 |
| Sr1 | 0.20493 0.32890 0.42710 |
| Sr2 | 0.79507 0.67110 0.57290 |
| Th1 | 0.20306 0.80179 0.06317 |
| Th2 | 0.79694 0.19821 0.93683 |

## Displaced cells and force constants

Each atom that symmetry doesn't relate to an earlier one was moved by 0.015 Å, in as many directions as its site's symmetry needs, and in both senses unless symmetry turns one into the other. That takes 48 cells, where there would be 96 without symmetry. Our DFT code returned these energies in eV (at zero smearing) and forces along x, y and z in eV/Å, with the shifts in Å:

```
at rest; energy -38983.817691
Li1 0.00016 -0.00088 0.00151
Li2 -0.00016 0.00088 -0.00151
Li3 -0.00040 0.00014 0.00063
Li4 0.00040 -0.00014 -0.00063
O1 -0.00044 -0.00101 -0.00222
O2 0.00003 -0.00118 0.00193
O3 -0.00044 0.00101 0.00123
O4 0.00019 -0.00011 -0.00112
O5 -0.00019 0.00011 0.00112
O6 0.00044 -0.00101 -0.00123
O7 -0.00003 0.00118 -0.00193
O8 0.00044 0.00101 0.00222
Sr1 -0.00023 -0.00052 -0.00170
Sr2 0.00023 0.00052 0.00170
Th1 0.00055 0.00098 -0.00061
Th2 -0.00055 -0.00098 0.00061

Li1 moved by 0.01500 0.00000 0.00000; energy -38983.817184
Li1 -0.06784 0.00340 0.01791
Li2 0.00274 0.00773 -0.01155
Li3 -0.00342 -0.00476 -0.00143
Li4 0.00219 -0.00026 -0.00063
O1 -0.00190 -0.00474 0.00149
O2 -0.00355 -0.00121 0.00127
O3 0.01474 0.00046 0.00004
O4 0.00934 -0.00052 -0.00675
O5 0.00197 0.00010 0.00164
O6 0.00868 -0.00558 -0.00363
O7 0.00507 -0.00089 0.00381
O8 -0.00094 0.00062 0.00234
Sr1 0.02681 -0.00329 -0.00307
Sr2 -0.00110 -0.00643 0.00594
Th1 0.02024 0.00934 0.00809
Th2 -0.01305 0.00604 -0.01547

Li1 moved by -0.01500 0.00000 0.00000; energy -38983.817183
Li1 0.06748 -0.00486 -0.01383
Li2 -0.00293 -0.00605 0.00865
Li3 0.00255 0.00507 0.00271
Li4 -0.00136 -0.00002 -0.00063
O1 0.00107 0.00269 -0.00589
O2 0.00359 -0.00113 0.00250
O3 -0.01559 0.00162 0.00257
O4 -0.00946 0.00050 0.00405
O5 -0.00233 0.00012 0.00060
O6 -0.00800 0.00340 0.00115
O7 -0.00350 0.00282 -0.00835
O8 0.00182 0.00139 0.00205
Sr1 -0.02739 0.00264 -0.00026
Sr2 0.00147 0.00736 -0.00252
Th1 -0.01909 -0.00755 -0.00950
Th2 0.01169 -0.00801 0.01668

Li1 moved by -0.00303 0.01469 -0.00001; energy -38983.817296
Li1 0.01822 -0.04893 -0.00421
Li2 0.00601 0.00024 -0.00970
Li3 -0.00502 0.00999 0.00695
Li4 -0.00080 0.00059 -0.00039
O1 -0.00706 -0.01170 0.00236
O2 0.00052 0.00133 0.00316
O3 -0.00719 0.01469 0.00687
O4 -0.00126 0.01188 -0.00025
O5 -0.00030 0.00172 0.00024
O6 -0.00786 -0.00243 -0.00594
O7 0.00130 0.01202 -0.00589
O8 -0.00063 -0.00200 0.00216
Sr1 -0.00923 0.00347 -0.00023
Sr2 -0.00583 0.01955 -0.00062
Th1 0.00889 0.00164 0.01077
Th2 0.01023 -0.01209 -0.00529

Li1 moved by 0.00303 -0.01469 0.00001; energy -38983.817316
Li1 -0.01718 0.04865 0.00687
Li2 -0.00635 0.00164 0.00667
Li3 0.00429 -0.00986 -0.00588
Li4 0.00162 -0.00089 -0.00088
O1 0.00602 0.00961 -0.00666
O2 -0.00047 -0.00373 0.00069
O3 0.00615 -0.01249 -0.00386
O4 0.00133 -0.01194 -0.00231
O5 -0.00006 -0.00153 0.00199
O6 0.00844 -0.00095 0.00345
O7 -0.00110 -0.00986 0.00189
O8 0.00149 0.00406 0.00226
Sr1 0.00858 -0.00463 -0.00315
Sr2 0.00647 -0.01852 0.00429
Th1 -0.00780 0.00049 -0.01199
Th2 -0.01141 0.00995 0.00660

Li1 moved by -0.00006 -0.00100 0.01497; energy -38983.816956
Li1 0.01651 -0.00079 -0.09993
Li2 -0.01083 -0.00970 0.00833
Li3 -0.00209 0.00512 0.00206
Li4 -0.00057 -0.00002 0.00260
O1 0.00208 0.00158 -0.00124
O2 -0.00041 -0.00049 -0.00322
O3 -0.00899 0.00583 0.02005
O4 -0.00091 0.00058 0.00284
O5 0.00101 -0.00024 -0.00655
O6 0.00198 -0.00053 0.01381
O7 0.00240 0.00068 0.00755
O8 -0.00054 0.00055 -0.00135
Sr1 -0.00163 0.00085 -0.00990
Sr2 0.00527 -0.00215 0.00127
Th1 0.00688 0.01121 0.00806
Th2 -0.01017 -0.01246 0.05562

Li1 moved by 0.00006 0.00100 -0.01497; energy -38983.816912
Li1 -0.01511 -0.00241 0.10228
Li2 0.01026 0.01127 -0.01124
Li3 0.00131 -0.00489 -0.00073
Li4 0.00138 -0.00026 -0.00384
O1 -0.00297 -0.00361 -0.00329
O2 0.00041 -0.00185 0.00704
O3 0.00736 -0.00271 -0.01517
O4 0.00060 -0.00041 -0.00613
O5 -0.00135 0.00055 0.00878
O6 -0.00113 -0.00146 -0.01625
O7 -0.00214 0.00159 -0.01166
O8 0.00138 0.00143 0.00578
Sr1 0.00123 -0.00195 0.00640
Sr2 -0.00477 0.00310 0.00202
Th1 -0.00595 -0.00931 -0.00912
Th2 0.00950 0.01092 -0.05486

Li3 moved by 0.01500 0.00000 0.00000; energy -38983.816964
Li1 -0.00281 -0.00626 -0.00057
Li2 0.00161 0.00001 -0.00254
Li3 -0.09656 0.00894 -0.00558
Li4 0.00191 0.00163 0.00092
O1 0.00447 -0.00167 -0.00077
O2 -0.00195 -0.00117 0.00256
O3 0.00131 0.00244 0.00219
O4 0.00113 -0.00233 -0.00237
O5 0.01389 0.00115 0.00439
O6 0.00759 -0.00137 -0.00503
O7 0.00892 0.00308 0.00017
O8 -0.00315 0.00046 0.00370
Sr1 0.00632 0.00338 -0.00220
Sr2 -0.00655 -0.00001 0.01053
Th1 0.07452 0.00255 0.00328
Th2 -0.01066 -0.01083 -0.00868

Li3 moved by -0.01500 0.00000 0.00000; energy -38983.816975
Li1 0.00316 0.00447 0.00357
Li2 -0.00193 0.00175 -0.00048
Li3 0.09596 -0.00899 0.00616
Li4 -0.00109 -0.00193 -0.00220
O1 -0.00419 -0.00104 -0.00342
O2 0.00202 -0.00121 0.00137
O3 -0.00218 -0.00043 0.00026
O4 -0.00081 0.00205 0.00013
O5 -0.01448 -0.00076 -0.00250
O6 -0.00796 -0.00047 0.00352
O7 -0.00854 -0.00027 -0.00389
O8 0.00404 0.00160 0.00080
Sr1 -0.00678 -0.00444 -0.00118
Sr2 0.00686 0.00106 -0.00722
Th1 -0.07357 -0.00011 -0.00487
Th2 0.00947 0.00872 0.00996

Li3 moved by -0.00303 0.01469 -0.00001; energy -38983.817225
Li1 -0.00409 0.00921 0.00753
Li2 -0.00063 0.00176 -0.00114
Li3 0.02707 -0.05816 0.01002
Li4 0.00183 0.00130 0.00123
O1 0.00065 0.00780 -0.00390
O2 -0.00046 -0.00200 0.00187
O3 0.00001 -0.00078 0.00092
O4 -0.00074 -0.01362 -0.00114
O5 -0.00341 0.01041 -0.00132
O6 0.00001 0.01064 -0.00081
O7 -0.00396 0.01095 0.00141
O8 0.00201 0.00169 0.00074
Sr1 0.00193 0.00283 -0.00397
Sr2 0.00014 -0.00711 -0.00657
Th1 -0.01249 -0.01171 -0.00299
Th2 -0.00786 0.03680 -0.00187

Li3 moved by 0.00303 -0.01469 0.00001; energy -38983.817222
Li1 0.00434 -0.01082 -0.00429
Li2 0.00032 -0.00002 -0.00188
Li3 -0.02938 0.05741 -0.00869
Li4 -0.00105 -0.00158 -0.00253
O1 -0.00052 -0.01055 -0.00033
O2 0.00051 -0.00031 0.00201
O3 -0.00087 0.00280 0.00155
O4 0.00127 0.01358 -0.00107
O5 0.00290 -0.00997 0.00323
O6 0.00080 -0.01258 -0.00162
O7 0.00449 -0.00747 -0.00499
O8 -0.00114 0.00029 0.00372
Sr1 -0.00244 -0.00383 0.00060
Sr2 0.00026 0.00827 0.00987
Th1 0.01343 0.01337 0.00183
Th2 0.00708 -0.03859 0.00260

Li3 moved by -0.00006 -0.00100 0.01497; energy -38983.817043
Li1 -0.00158 0.00466 0.00290
Li2 -0.00016 0.00109 0.00172
Li3 -0.00560 0.01173 -0.08635
Li4 0.00183 0.00195 -0.00005
O1 -0.00055 -0.00088 0.01113
O2 0.00081 -0.00091 -0.00042
O3 -0.00040 0.00128 -0.00311
O4 -0.00140 -0.00005 0.00375
O5 0.00249 -0.00169 0.02146
O6 0.00042 -0.00214 0.01587
O7 0.00068 0.00130 0.01269
O8 -0.00001 0.00074 0.00070
Sr1 -0.00143 -0.00309 0.00109
Sr2 0.00835 -0.00373 0.04066
Th1 0.00424 0.00012 -0.01970
Th2 -0.00767 -0.01039 -0.00236

Li3 moved by 0.00006 0.00100 -0.01497; energy -38983.817021
Li1 0.00187 -0.00638 0.00004
Li2 -0.00016 0.00068 -0.00474
Li3 0.00659 -0.01240 0.08832
Li4 -0.00103 -0.00226 -0.00120
O1 -0.00019 -0.00124 -0.01555
O2 -0.00082 -0.00149 0.00425
O3 -0.00047 0.00081 0.00557
O4 0.00178 -0.00021 -0.00603
O5 -0.00397 0.00286 -0.02158
O6 -0.00049 0.00025 -0.01750
O7 -0.00073 0.00108 -0.01657
O8 0.00083 0.00132 0.00370
Sr1 0.00094 0.00204 -0.00455
Sr2 -0.00757 0.00466 -0.03679
Th1 -0.00313 0.00178 0.01880
Th2 0.00658 0.00850 0.00383

O1 moved by 0.01500 0.00000 0.00000; energy -38983.816969
Li1 -0.00137 -0.00789 0.00356
Li2 -0.00153 -0.00049 -0.00258
Li3 0.00332 0.00206 0.00046
Li4 -0.00319 0.00074 -0.00099
O1 -0.09584 -0.01220 0.01563
O2 -0.01133 0.00318 -0.00300
O3 0.00687 0.00304 0.00234
O4 0.02491 0.02175 0.00216
O5 0.01569 -0.00126 -0.00107
O6 0.02289 0.00166 0.00344
O7 -0.01039 -0.00940 -0.00236
O8 -0.00746 -0.00133 -0.00987
Sr1 0.00729 -0.00379 0.00457
Sr2 0.00783 0.00100 -0.00145
Th1 0.02154 0.00659 -0.00623
Th2 0.02078 -0.00365 -0.00461

O1 moved by -0.01500 0.00000 0.00000; energy -38983.816984
Li1 0.00159 0.00608 -0.00055
Li2 0.00122 0.00225 -0.00046
Li3 -0.00533 -0.00091 0.00057
Li4 0.00400 -0.00100 -0.00024
O1 0.09468 0.00850 -0.02012
O2 0.01124 -0.00547 0.00681
O3 -0.00757 -0.00107 0.00025
O4 -0.02457 -0.02223 -0.00453
O5 -0.01599 0.00162 0.00323
O6 -0.02192 -0.00345 -0.00576
O7 0.01027 0.01170 -0.00149
O8 0.00813 0.00331 0.01429
Sr1 -0.00678 0.00226 -0.00733
Sr2 -0.00745 0.00010 0.00505
Th1 -0.01951 -0.00330 0.00446
Th2 -0.02201 0.00164 0.00582

O1 moved by -0.00303 0.01469 -0.00001; energy -38983.816722
Li1 -0.00315 -0.01089 0.00284
Li2 -0.00026 -0.00194 -0.00192
Li3 -0.00209 0.00934 0.00129
Li4 0.00057 0.00025 -0.00081
O1 0.00852 -0.12939 -0.01568
O2 -0.01112 0.01200 -0.00219
O3 0.00467 -0.00161 0.00465
O4 0.01332 0.01556 0.00154
O5 0.01010 0.01449 -0.00528
O6 0.00361 -0.00177 0.00644
O7 -0.02016 0.06586 -0.00441
O8 -0.00029 -0.01663 0.00063
Sr1 -0.00352 0.01080 -0.00440
Sr2 -0.00358 0.00933 0.00713
Th1 0.00585 0.01621 -0.00192
Th2 -0.00246 0.00842 0.01210

O1 moved by 0.00303 -0.01469 0.00001; energy -38983.816750
Li1 0.00353 0.00911 0.00013
Li2 -0.00006 0.00372 -0.00107
Li3 0.00027 -0.00828 -0.00028
Li4 0.00023 -0.00057 -0.00046
O1 -0.00970 0.12694 0.01283
O2 0.01123 -0.01440 0.00599
O3 -0.00563 0.00372 -0.00234
O4 -0.01299 -0.01566 -0.00371
O5 -0.01036 -0.01434 0.00743
O6 -0.00275 -0.00038 -0.00881
O7 0.02006 -0.06338 0.00063
O8 0.00108 0.01873 0.00397
Sr1 0.00367 -0.01227 0.00144
Sr2 0.00391 -0.00822 -0.00328
Th1 -0.00363 -0.01279 -0.00011
Th2 0.00115 -0.01191 -0.01235

O1 moved by -0.00006 -0.00100 0.01497; energy -38983.816706
Li1 0.00408 0.00527 0.00283
Li2 0.00002 0.00107 -0.00502
Li3 0.00083 -0.00198 0.01383
Li4 0.00190 -0.00140 -0.00223
O1 0.01818 -0.00274 -0.12945
O2 -0.00380 0.00280 0.01252
O3 0.00641 -0.00712 0.02092
O4 0.00411 -0.00513 -0.01161
O5 -0.00438 0.00768 0.01190
O6 -0.00016 0.00705 -0.01036
O7 0.00267 -0.00042 -0.02081
O8 -0.01116 -0.00189 0.04131
Sr1 -0.00012 -0.00046 0.00256
Sr2 -0.00510 0.00320 0.00558
Th1 -0.00962 -0.01019 0.03646
Th2 -0.00387 0.00426 0.03159

O1 moved by 0.00006 0.00100 -0.01497; energy -38983.816768
Li1 -0.00379 -0.00704 0.00029
Li2 -0.00034 0.00068 0.00201
Li3 -0.00182 0.00235 -0.01255
Li4 -0.00110 0.00113 0.00088
O1 -0.01963 0.00128 0.12566
O2 0.00401 -0.00518 -0.00850
O3 -0.00733 0.00903 -0.01839
O4 -0.00370 0.00500 0.00944
O5 0.00373 -0.00750 -0.00943
O6 0.00099 -0.00906 0.00769
O7 -0.00270 0.00266 0.01692
O8 0.01257 0.00395 -0.03753
Sr1 0.00017 -0.00083 -0.00546
Sr2 0.00491 -0.00159 -0.00052
Th1 0.01156 0.01309 -0.03814
Th2 0.00244 -0.00797 -0.03237

O2 moved by 0.01500 0.00000 0.00000; energy -38983.816806
Li1 -0.00342 -0.00110 0.00108
Li2 0.00495 0.00279 0.00060
Li3 -0.00239 -0.00077 0.00137
Li4 0.00937 -0.00233 0.00004
O1 -0.01165 -0.01466 -0.00703
O2 -0.11806 0.00174 -0.00114
O3 0.02832 0.01209 0.00604
O4 0.02356 0.00892 0.00355
O5 0.02935 0.00671 -0.00149
O6 0.01021 -0.00364 0.00078
O7 -0.00794 0.00685 -0.00675
O8 -0.00981 -0.02161 0.00329
Sr1 0.00696 -0.00179 0.00044
Sr2 0.01128 0.00683 0.00459
Th1 0.01939 0.00548 -0.00268
Th2 0.00986 -0.00552 -0.00269

O2 moved by -0.01500 0.00000 0.00000; energy -38983.816804
Li1 0.00373 -0.00064 0.00196
Li2 -0.00362 -0.00142 -0.00425
Li3 0.00158 0.00104 -0.00013
Li4 -0.00809 0.00271 -0.00111
O1 0.01091 0.01281 0.00273
O2 0.11837 -0.00485 0.00409
O3 -0.02919 -0.00986 -0.00381
O4 -0.02343 -0.00911 -0.00560
O5 -0.02989 -0.00682 0.00391
O6 -0.00941 0.00159 -0.00338
O7 0.00806 -0.00456 0.00303
O8 0.01084 0.02367 0.00101
Sr1 -0.00734 0.00087 -0.00398
Sr2 -0.01124 -0.00640 -0.00152
Th1 -0.01795 -0.00376 0.00198
Th2 -0.01333 0.00472 0.00508

O2 moved by -0.00303 0.01469 -0.00001; energy -38983.816700
Li1 0.00083 0.00169 0.00242
Li2 -0.00263 0.01096 -0.00183
Li3 0.00002 -0.00053 0.00071
Li4 0.00066 0.01050 0.00019
O1 0.00606 0.01583 0.00365
O2 0.02716 -0.12819 -0.00375
O3 0.00191 0.00565 -0.00780
O4 -0.00673 -0.01039 0.00717
O5 -0.00637 -0.00699 0.00089
O6 -0.00669 0.00089 -0.00722
O7 0.00720 -0.01098 -0.00110
O8 -0.00785 0.06818 0.00467
Sr1 -0.00196 -0.00839 0.00711
Sr2 0.00426 0.01052 0.00622
Th1 -0.00995 0.02216 -0.00820
Th2 -0.00590 0.01909 -0.00313

O2 moved by 0.00303 -0.01469 0.00001; energy -38983.816738
Li1 -0.00052 -0.00344 0.00057
Li2 0.00273 -0.00932 -0.00135
Li3 -0.00082 0.00079 0.00055
Li4 0.00090 -0.00960 -0.00108
O1 -0.00697 -0.01787 -0.00806
O2 -0.02707 0.12530 0.00602
O3 -0.00295 -0.00374 0.01019
O4 0.00694 0.01014 -0.00953
O5 0.00617 0.00728 0.00129
O6 0.00760 -0.00289 0.00482
O7 -0.00722 0.01331 -0.00274
O8 0.00869 -0.06595 -0.00014
Sr1 0.00147 0.00765 -0.01063
Sr2 -0.00432 -0.01023 -0.00331
Th1 0.01169 -0.02119 0.00835
Th2 0.00367 -0.02025 0.00504

O2 moved by -0.00006 -0.00100 0.01497; energy -38983.816908
Li1 -0.00042 0.00006 -0.00361
Li2 0.00621 -0.00261 0.00778
Li3 0.00020 0.00026 -0.00169
Li4 0.00234 0.00299 0.01420
O1 -0.00566 -0.00717 0.00757
O2 -0.00279 0.00274 -0.10693
O3 -0.01294 -0.00170 -0.00839
O4 0.00852 0.00732 0.01120
O5 0.00559 -0.00051 -0.00937
O6 0.00694 -0.00253 0.02087
O7 -0.00540 0.00178 0.02850
O8 0.00075 -0.00590 -0.01707
Sr1 0.00197 0.01185 -0.01748
Sr2 -0.00038 0.00017 0.00925
Th1 0.00936 -0.00999 0.02984
Th2 -0.01429 0.00326 0.03534

O2 moved by 0.00006 0.00100 -0.01497; energy -38983.816861
Li1 0.00077 -0.00185 0.00661
Li2 -0.00616 0.00426 -0.01107
Li3 -0.00100 0.00004 0.00300
Li4 -0.00142 -0.00310 -0.01546
O1 0.00461 0.00498 -0.01209
O2 0.00201 -0.00331 0.10821
O3 0.01201 0.00365 0.01105
O4 -0.00783 -0.00736 -0.01352
O5 -0.00576 0.00084 0.01144
O6 -0.00593 0.00053 -0.02322
O7 0.00504 0.00064 -0.03221
O8 0.00014 0.00776 0.02138
Sr1 -0.00244 -0.01280 0.01376
Sr2 0.00055 0.00053 -0.00620
Th1 -0.00696 0.01006 -0.02811
Th2 0.01237 -0.00487 -0.03356

O3 moved by 0.01500 0.00000 0.00000; energy -38983.816846
Li1 0.01531 -0.00460 -0.00699
Li2 0.00809 -0.00589 -0.00036
Li3 0.00136 0.00096 0.00073
Li4 0.00755 0.00112 0.00046
O1 0.00673 0.00579 0.00515
O2 0.02871 0.00711 -0.00981
O3 -0.11197 0.00197 -0.01907
O4 -0.01112 0.00300 0.00138
O5 -0.00529 -0.00968 0.00081
O6 -0.00215 -0.00217 0.00314
O7 0.00978 -0.00413 0.00419
O8 0.02290 0.00898 0.00235
Sr1 -0.00716 -0.00148 -0.00369
Sr2 0.00900 0.00673 0.00086
Th1 -0.00561 -0.00485 -0.00086
Th2 0.03390 -0.00285 0.02169

O3 moved by -0.01500 0.00000 0.00000; energy -38983.816853
Li1 -0.01503 0.00276 0.00974
Li2 -0.00860 0.00732 -0.00266
Li3 -0.00214 -0.00066 0.00054
Li4 -0.00800 -0.00128 -0.00066
O1 -0.00771 -0.00770 -0.00958
O2 -0.02880 -0.00970 0.01383
O3 0.11248 0.00006 0.01912
O4 0.01155 -0.00319 -0.00367
O5 0.00491 0.00989 0.00129
O6 0.00313 0.00030 -0.00549
O7 -0.00984 0.00641 -0.00807
O8 -0.02190 -0.00675 0.00227
Sr1 0.00551 0.00071 -0.00029
Sr2 -0.00837 -0.00543 0.00252
Th1 0.00652 0.00673 -0.00040
Th2 -0.03372 0.00052 -0.01850

O3 moved by -0.00303 0.01469 -0.00001; energy -38983.817040
Li1 -0.00340 0.01324 0.00797
Li2 -0.00643 -0.00011 -0.00143
Li3 0.00064 -0.00152 0.00076
Li4 -0.00166 0.01115 -0.00113
O1 0.00012 -0.00470 -0.01180
O2 0.00501 0.00415 0.00224
O3 0.02319 -0.08490 0.01011
O4 0.00508 -0.00466 -0.00438
O5 -0.00447 0.02591 -0.00509
O6 -0.00031 0.01534 0.00438
O7 -0.00460 0.00368 -0.00469
O8 -0.00162 -0.00084 0.01013
Sr1 -0.00109 0.00839 0.00128
Sr2 0.00169 -0.00330 -0.00080
Th1 -0.00313 -0.00510 -0.00185
Th2 -0.00903 0.02327 -0.00569

O3 moved by 0.00303 -0.01469 0.00001; energy -38983.817007
Li1 0.00388 -0.01519 -0.00554
Li2 0.00572 0.00051 -0.00160
Li3 -0.00148 0.00180 0.00052
Li4 0.00235 -0.01140 -0.00006
O1 -0.00098 0.00255 0.00733
O2 -0.00486 -0.00629 0.00169
O3 -0.02402 0.08708 -0.00705
O4 -0.00464 0.00451 0.00213
O5 0.00408 -0.02580 0.00770
O6 0.00105 -0.01741 -0.00705
O7 0.00448 -0.00117 0.00066
O8 0.00242 0.00270 -0.00567
Sr1 0.00045 -0.00931 -0.00480
Sr2 -0.00094 0.00566 0.00399
Th1 0.00435 0.00698 0.00063
Th2 0.00813 -0.02521 0.00712

O3 moved by -0.00006 -0.00100 0.01497; energy -38983.816593
Li1 -0.00076 0.00284 0.01790
Li2 -0.00232 -0.00433 0.01311
Li3 0.00046 0.00010 -0.00372
Li4 -0.00435 -0.00135 0.01647
O1 0.00047 0.00297 0.01825
O2 0.00422 -0.00985 -0.00827
O3 -0.02019 0.01250 -0.14738
O4 -0.00923 -0.00347 0.03555
O5 -0.00388 -0.00999 0.00270
O6 0.00486 0.00462 0.00857
O7 0.00221 -0.00465 0.01989
O8 0.00478 0.00975 -0.00686
Sr1 -0.00322 -0.00017 0.00035
Sr2 0.00492 0.00501 0.01615
Th1 0.00018 0.00334 -0.01616
Th2 0.02183 -0.00734 0.03344

O3 moved by 0.00006 0.00100 -0.01497; energy -38983.816564
Li1 0.00183 -0.00580 -0.01738
Li2 0.00192 0.00592 -0.01617
Li3 -0.00126 0.00015 0.00498
Li4 0.00417 0.00114 -0.01686
O1 -0.00129 -0.00485 -0.02261
O2 -0.00391 0.00748 0.01184
O3 0.01719 -0.00862 0.14883
O4 0.00939 0.00312 -0.03769
O5 0.00348 0.01005 -0.00065
O6 -0.00394 -0.00662 -0.01089
O7 -0.00222 0.00688 -0.02360
O8 -0.00387 -0.00764 0.01107
Sr1 0.00235 -0.00076 -0.00413
Sr2 -0.00435 -0.00390 -0.01283
Th1 0.00090 -0.00130 0.01507
Th2 -0.02038 0.00474 -0.02898

O4 moved by 0.01500 0.00000 0.00000; energy -38983.816730
Li1 0.00986 -0.00040 0.00112
Li2 0.00198 0.00119 -0.00029
Li3 0.00062 -0.00062 -0.00101
Li4 0.01448 -0.00032 0.00234
O1 0.02438 0.01774 0.00310
O2 0.02366 -0.00341 0.00998
O3 -0.01194 0.00364 -0.00809
O4 -0.12886 -0.00130 0.01866
O5 -0.00669 -0.01736 -0.00282
O6 -0.00466 -0.00636 -0.00536
O7 0.02955 0.00070 0.00400
O8 0.01634 0.01489 -0.00088
Sr1 0.01015 -0.00092 -0.00425
Sr2 -0.00159 -0.00132 0.00277
Th1 0.01153 -0.00329 -0.00556
Th2 0.01120 -0.00285 -0.01373

O4 moved by -0.01500 0.00000 0.00000; energy -38983.816740
Li1 -0.00894 -0.00165 0.00248
Li2 -0.00232 0.00054 -0.00272
Li3 -0.00132 0.00105 0.00229
Li4 -0.01389 0.00026 -0.00417
O1 -0.02511 -0.01935 -0.00741
O2 -0.02335 0.00085 -0.00632
O3 0.01074 -0.00160 0.01032
O4 0.12612 0.00132 -0.01961
O5 0.00608 0.01733 0.00507
O6 0.00555 0.00446 0.00279
O7 -0.02970 0.00129 -0.00758
O8 -0.01533 -0.01254 0.00530
Sr1 -0.01132 0.00012 0.00171
Sr2 0.00215 0.00240 0.00067
Th1 -0.01099 0.00450 0.00420
Th2 -0.00836 0.00102 0.01299

O4 moved by -0.00303 0.01469 -0.00001; energy -38983.816918
Li1 -0.00210 0.01070 0.00310
Li2 -0.00059 0.00240 -0.00204
Li3 -0.00280 -0.01380 0.00007
Li4 -0.00166 0.01039 -0.00307
O1 0.01603 0.01514 -0.00679
O2 0.00407 -0.00905 0.00698
O3 0.00489 -0.00353 -0.00040
O4 0.02514 -0.09935 -0.01667
O5 -0.01569 0.01933 0.01463
O6 -0.00809 0.02393 -0.00849
O7 0.00060 -0.00442 -0.00413
O8 -0.00423 0.01223 0.01115
Sr1 -0.00253 0.00522 -0.00070
Sr2 0.00029 -0.00452 -0.00155
Th1 -0.00151 0.00904 0.00155
Th2 -0.01183 0.02629 0.00634

O4 moved by 0.00303 -0.01469 0.00001; energy -38983.816907
Li1 0.00270 -0.01267 0.00028
Li2 0.00030 -0.00072 -0.00100
Li3 0.00188 0.01395 0.00115
Li4 0.00221 -0.01048 0.00132
O1 -0.01704 -0.01747 0.00241
O2 -0.00410 0.00699 -0.00307
O3 -0.00575 0.00545 0.00290
O4 -0.02377 0.10254 0.01497
O5 0.01571 -0.01921 -0.01287
O6 0.00903 -0.02601 0.00642
O7 -0.00069 0.00701 0.00024
O8 0.00498 -0.01050 -0.00687
Sr1 0.00190 -0.00616 -0.00248
Sr2 0.00011 0.00557 0.00494
Th1 0.00159 -0.01017 -0.00313
Th2 0.01094 -0.02810 -0.00521

O4 moved by -0.00006 -0.00100 0.01497; energy -38983.816727
Li1 -0.00489 -0.00194 0.00637
Li2 0.00035 0.00002 -0.00922
Li3 -0.00150 0.00083 0.00557
Li4 0.00321 -0.00202 0.01975
O1 0.00130 0.00095 -0.01236
O2 0.00380 0.00880 0.01445
O3 0.00204 -0.00148 0.03792
O4 0.02002 -0.00590 -0.12797
O5 -0.00295 0.01223 0.00225
O6 0.00088 -0.00923 0.00051
O7 -0.00325 0.00078 -0.01241
O8 -0.00168 -0.00686 0.01197
Sr1 -0.00760 0.00253 0.00678
Sr2 -0.00162 -0.00268 -0.00702
Th1 0.00112 0.00338 0.03510
Th2 -0.00923 0.00057 0.02829

O4 moved by 0.00006 0.00100 -0.01497; energy -38983.816756
Li1 0.00588 -0.00020 -0.00238
Li2 -0.00067 0.00182 0.00618
Li3 0.00071 -0.00051 -0.00429
Li4 -0.00346 0.00261 -0.02329
O1 -0.00224 -0.00288 0.00777
O2 -0.00393 -0.01127 -0.01059
O3 -0.00269 0.00355 -0.03551
O4 -0.01925 0.00477 0.12650
O5 0.00256 -0.01215 0.00015
O6 0.00001 0.00710 -0.00312
O7 0.00328 0.00152 0.00843
O8 0.00255 0.00900 -0.00730
Sr1 0.00622 -0.00318 -0.00911
Sr2 0.00206 0.00363 0.01041
Th1 -0.00009 -0.00137 -0.03626
Th2 0.00905 -0.00243 -0.02758

Sr1 moved by 0.01500 0.00000 0.00000; energy -38983.816860
Li1 0.02733 -0.00460 -0.00012
Li2 -0.00149 -0.00572 0.00307
Li3 0.00615 0.00376 -0.00031
Li4 -0.00641 -0.00156 0.00715
O1 0.00603 -0.00299 -0.00281
O2 0.00714 -0.00151 0.00422
O3 -0.00611 -0.00125 -0.00148
O4 0.01121 -0.00029 -0.00842
O5 -0.00204 -0.00019 -0.00078
O6 0.00919 0.00225 0.00364
O7 0.01102 0.00761 -0.00208
O8 0.00799 -0.00120 -0.00268
Sr1 -0.11068 0.01557 -0.00779
Sr2 0.03305 0.00133 -0.00224
Th1 -0.02545 -0.01912 -0.00413
Th2 0.03306 0.00789 0.01478

Sr1 moved by -0.01500 0.00000 0.00000; energy -38983.816869
Li1 -0.02687 0.00241 0.00299
Li2 0.00108 0.00735 -0.00610
Li3 -0.00695 -0.00341 0.00153
Li4 0.00700 0.00132 -0.00854
O1 -0.00804 0.00144 -0.00228
O2 -0.00716 -0.00095 -0.00023
O3 0.00657 0.00296 0.00441
O4 -0.01026 -0.00018 0.00535
O5 0.00171 0.00040 0.00295
O6 -0.00818 -0.00400 -0.00614
O7 -0.01150 -0.00579 -0.00213
O8 -0.00729 0.00331 0.00758
Sr1 0.10975 -0.01612 0.00527
Sr2 -0.03250 0.00016 0.00590
Th1 0.02650 0.02102 0.00300
Th2 -0.03386 -0.00992 -0.01356

Sr1 moved by -0.00303 0.01469 -0.00001; energy -38983.816887
Li1 -0.00813 0.00335 0.00341
Li2 -0.00656 0.01988 -0.00372
Li3 0.00212 0.00353 -0.00144
Li4 0.00121 -0.00759 -0.00696
O1 -0.00510 0.01057 -0.00145
O2 -0.00268 -0.00959 0.01307
O3 -0.00006 0.00998 0.00280
O4 -0.00240 0.00547 0.00329
O5 -0.00166 -0.00528 -0.00199
O6 0.00479 -0.00413 0.00192
O7 0.00388 0.01110 -0.00159
O8 -0.00071 0.01039 0.00635
Sr1 0.03773 -0.10144 -0.01638
Sr2 -0.00593 0.01588 0.01012
Th1 -0.01358 0.05542 -0.00597
Th2 -0.00292 -0.01754 -0.00145

Sr1 moved by 0.00303 -0.01469 0.00001; energy -38983.816905
Li1 0.00863 -0.00497 -0.00041
Li2 0.00644 -0.01805 0.00098
Li3 -0.00289 -0.00326 0.00265
Li4 -0.00045 0.00742 0.00552
O1 0.00367 -0.01218 -0.00336
O2 0.00281 0.00687 -0.00913
O3 -0.00047 -0.00812 -0.00011
O4 0.00296 -0.00573 -0.00583
O5 0.00122 0.00544 0.00418
O6 -0.00363 0.00362 -0.00444
O7 -0.00452 -0.00960 -0.00284
O8 0.00150 -0.00825 -0.00160
Sr1 -0.03784 0.09952 0.01442
Sr2 0.00616 -0.01505 -0.00657
Th1 0.01459 -0.05337 0.00389
Th2 0.00184 0.01571 0.00265

Sr1 moved by -0.00006 -0.00100 0.01497; energy -38983.816658
Li1 -0.00119 0.00012 -0.00664
Li2 0.00455 -0.00194 -0.00197
Li3 -0.00119 -0.00257 0.00347
Li4 0.00952 -0.00623 0.03822
O1 0.00533 -0.00333 0.00140
O2 0.00229 0.00889 -0.01371
O3 -0.00184 0.00313 0.00379
O4 -0.00228 -0.00040 0.00591
O5 0.00097 -0.00265 -0.00757
O6 -0.00079 -0.00326 0.01274
O7 0.00239 0.00563 0.00594
O8 -0.00320 0.00534 0.00625
Sr1 -0.00722 -0.01099 -0.13729
Sr2 -0.00401 0.00706 -0.00945
Th1 0.00195 0.00596 0.04262
Th2 -0.00529 -0.00477 0.05628

Sr1 moved by 0.00006 0.00100 -0.01497; energy -38983.816711
Li1 0.00144 -0.00182 0.00971
Li2 -0.00483 0.00368 -0.00118
Li3 0.00040 0.00288 -0.00215
Li4 -0.00834 0.00576 -0.03899
O1 -0.00688 0.00164 -0.00632
O2 -0.00223 -0.01121 0.01783
O3 0.00136 -0.00121 -0.00094
O4 0.00369 -0.00025 -0.00962
O5 -0.00139 0.00280 0.00977
O6 0.00173 0.00152 -0.01527
O7 -0.00273 -0.00369 -0.01018
O8 0.00343 -0.00275 -0.00008
Sr1 0.00704 0.01012 0.13322
Sr2 0.00446 -0.00612 0.01256
Th1 -0.00087 -0.00392 -0.04343
Th2 0.00372 0.00258 -0.05493

Th1 moved by 0.01500 0.00000 0.00000; energy -38983.815479
Li1 0.01981 0.01181 0.00897
Li2 -0.01269 0.00936 -0.01085
Li3 0.07373 0.00191 0.00502
Li4 -0.00975 -0.00993 -0.00845
O1 0.01948 0.00734 -0.01175
O2 0.01851 -0.00807 0.00926
O3 -0.00648 -0.00410 0.00055
O4 0.01167 0.00091 -0.00043
O5 0.01186 -0.00946 -0.00972
O6 0.03497 -0.00302 0.02103
O7 0.01020 -0.00075 -0.01469
O8 0.02177 0.00344 -0.00077
Sr1 -0.02620 -0.02021 -0.00176
Sr2 0.03382 0.00491 -0.00244
Th1 -0.29584 -0.01304 -0.01348
Th2 0.09513 0.02890 0.02951

Th1 moved by -0.01500 0.00000 0.00000; energy -38983.815475
Li1 -0.01952 -0.01334 -0.00573
Li2 0.01204 -0.00762 0.00786
Li3 -0.07436 -0.00216 -0.00325
Li4 0.01039 0.00946 0.00721
O1 -0.02156 -0.01080 0.00813
O2 -0.01884 0.00630 -0.00624
O3 0.00565 0.00605 0.00198
O4 -0.01085 -0.00056 -0.00183
O5 -0.00772 0.00976 0.00988
O6 -0.03265 0.00054 -0.02128
O7 -0.01299 0.00426 0.01231
O8 -0.02101 -0.00169 0.00505
Sr1 0.02574 0.01923 -0.00172
Sr2 -0.03309 -0.00402 0.00575
Th1 0.29456 0.01385 0.01085
Th2 -0.09580 -0.02928 -0.02898

Th1 moved by -0.00303 0.01469 -0.00001; energy -38983.815676
Li1 0.00447 -0.00124 0.01033
Li2 0.00925 -0.01055 -0.01168
Li3 -0.01402 -0.01243 -0.00185
Li4 -0.00704 0.03766 -0.00626
O1 -0.00040 0.01177 -0.01025
O2 0.00045 0.02346 -0.00874
O3 -0.00493 -0.00516 0.00321
O4 -0.00549 0.01027 0.00179
O5 -0.00386 0.02902 0.00626
O6 -0.00782 0.02324 -0.00949
O7 -0.00812 0.02077 0.00641
O8 -0.00662 0.00920 0.00864
Sr1 -0.01466 0.05386 0.00679
Sr2 0.00216 -0.01513 -0.00202
Th1 0.04841 -0.26558 0.02281
Th2 0.00823 0.09085 -0.01593

Th1 moved by 0.00303 -0.01469 0.00001; energy -38983.815663
Li1 -0.00412 -0.00072 -0.00721
Li2 -0.00953 0.01209 0.00877
Li3 0.01328 0.01294 0.00305
Li4 0.00806 -0.03770 0.00442
O1 -0.00181 -0.01556 0.00653
O2 -0.00104 -0.02467 0.01105
O3 0.00396 0.00721 -0.00064
O4 0.00665 -0.00710 -0.00372
O5 0.00387 -0.02847 -0.00418
O6 0.00916 -0.02527 0.00775
O7 0.00659 -0.01752 -0.00944
O8 0.00718 -0.00904 -0.00579
Sr1 0.01418 -0.05479 -0.00945
Sr2 -0.00176 0.01633 0.00551
Th1 -0.04456 0.26562 -0.02313
Th2 -0.01011 -0.09335 0.01648

Th1 moved by -0.00006 -0.00100 0.01497; energy -38983.815516
Li1 0.00838 0.01241 0.01025
Li2 -0.01633 -0.00766 0.05368
Li3 0.00331 -0.00064 -0.01874
Li4 -0.00817 -0.00664 -0.00344
O1 -0.00648 -0.00452 0.03585
O2 -0.00332 -0.01063 0.02923
O3 -0.00034 0.00015 -0.01464
O4 -0.00437 0.00079 0.03441
O5 -0.01273 0.00149 0.02874
O6 0.02189 -0.00539 0.03202
O7 -0.00404 -0.00479 0.03206
O8 -0.00481 0.01086 0.03353
Sr1 -0.00234 -0.00973 0.04027
Sr2 0.01339 0.00227 0.05771
Th1 -0.01021 0.04036 -0.28715
Th2 0.02617 -0.01834 -0.06380

Th1 moved by 0.00006 0.00100 -0.01497; energy -38983.815530
Li1 -0.00788 -0.01398 -0.00734
Li2 0.01656 0.00977 -0.05713
Li3 -0.00405 0.00095 0.01976
Li4 0.00904 0.00653 0.00239
O1 0.00499 0.00167 -0.03994
O2 0.00203 0.01020 -0.02859
O3 -0.00070 0.00177 0.01701
O4 0.00492 -0.00079 -0.03669
O5 0.01371 -0.00124 -0.02708
O6 -0.01821 0.00262 -0.03068
O7 0.00310 0.00761 -0.03555
O8 0.00541 -0.01061 -0.03103
Sr1 0.00187 0.00843 -0.04387
Sr2 -0.01345 -0.00142 -0.05437
Th1 0.01015 -0.03781 0.28725
Th2 -0.02751 0.01630 0.06587
```

The force constants are Φ(iα, jβ) = −ΔF(jβ)/Δu(iα), with the forces at rest taken off. In the first cell the force on Li1 changes by -0.06800 eV/Å along its shift, so its spring that way is 0.06800/0.015 = 4.533 eV/Å² from this one sense. The two senses are averaged, and symmetry supplies the other atoms.

An exact Φ is symmetric, and each row sums to zero over the atoms, since moving the whole crystal costs nothing. The raw one is asymmetric by 0.0004 eV/Å² in root mean square and 0.0047 at most, and its sums miss zero by up to 0.00015. Both faults were taken out. That repair, weighted by the masses and applied to a mode's eigenvector, measures the mode's noise, which is taken as no less than the root-mean-square asymmetry divided by the mode's mean mass, weighted by the squared displacements. For the lowest mode its size is 2.18e-05 eV/Å²/amu, which is worth 521.47 × √2.18e-05 = 2.4 cm⁻¹. A mode whose frequency is under its own noise can't be told from zero.

Each site's own block of Φ gives the springs that hold it when all other atoms stand still, and the frequencies at which it would rattle alone:

| Site | Atoms | Principal springs (eV/Å²) | Lone frequencies (cm⁻¹) |
| --- | --- | --- | --- |
| Li1 | 2 | 3.20 4.14 7.20 | 354 403 531 |
| Li3 | 2 | 3.58 5.63 6.81 | 375 470 517 |
| O1 | 2 | 5.57 8.73 9.49 | 308 385 402 |
| O2 | 2 | 7.06 7.91 8.71 | 346 367 385 |
| O3 | 2 | 5.81 6.93 10.45 | 314 343 422 |
| O4 | 2 | 6.36 7.69 9.89 | 329 361 410 |
| Sr1 | 2 | 5.48 8.05 9.56 | 130 158 172 |
| Th1 | 2 | 16.74 20.03 20.27 | 140 153 154 |

## The modes

Where an element has no stable isotope, one isotope's mass is used: Th-232. Dividing Φ by the square roots of the two masses gives the dynamical matrix, whose eigenvalues are the squared frequencies. Three are the crystal's rigid translations, which leaves 45 optical modes. The matrix was first split by the point group's representations, so that each mode has a label however close two frequencies lie. By symmetry the optical modes are 24Ag, allowed in Raman spectra alone; 21Au, allowed in infrared spectra alone.

For the highest mode the eigenvalue is 1.2750 eV/Å²/amu, and 521.47 × √1.2750 = 588.8 cm⁻¹. These are transverse frequencies, without the field of a long polar wave. The number of atoms that take part is the inverse of the sum of the squares of their shares of the kinetic energy.

| Mode | cm⁻¹ | THz | Symmetry | Allowed in | Atoms taking part | Kinetic energy and motion |
| --- | --- | --- | --- | --- | --- | --- |
| 1 | 109.0 | 3.27 | Au | infrared | 3.4 | Sr 72%, Th 26% |
| 2 | 109.2 | 3.27 | Ag | Raman | 3.2 | Sr 77%, Th 20% |
| 3 | 111.1 | 3.33 | Ag | Raman | 2.7 | Th 85% |
| 4 | 130.6 | 3.92 | Ag | Raman | 3.4 | Th 74%, Sr 19% |
| 5 | 133.5 | 4.00 | Au | infrared | 3.6 | Sr 69%, Th 27% |
| 6 | 142.6 | 4.28 | Ag | Raman | 4.2 | Th 51%, Sr 47% |
| 7 | 157.0 | 4.71 | Ag | Raman | 3.4 | Sr 74%, Th 18% |
| 8 | 173.8 | 5.21 | Au | infrared | 3.9 | Sr 68%, Th 22% |
| 9 | 181.9 | 5.45 | Ag | Raman | 4.9 | Sr 53%, Th 35% |
| 10 | 215.7 | 6.47 | Au | infrared | 7.9 | O 68%, Li 16% |
| 11 | 229.0 | 6.87 | Ag | Raman | 6.2 | O 83% |
| 12 | 246.0 | 7.37 | Au | infrared | 10.5 | O 76% |
| 13 | 254.7 | 7.64 | Au | infrared | 9.8 | O 78% |
| 14 | 259.3 | 7.77 | Au | infrared | 8.1 | O 81% |
| 15 | 263.8 | 7.91 | Ag | Raman | 8.7 | O 92% |
| 16 | 275.8 | 8.27 | Ag | Raman | 7.6 | O 88% |
| 17 | 285.7 | 8.57 | Au | infrared | 8.9 | O 76%, Li 21% |
| 18 | 294.5 | 8.83 | Au | infrared | 9.4 | O 84% |
| 19 | 299.2 | 8.97 | Ag | Raman | 7.6 | O 84% |
| 20 | 308.4 | 9.25 | Au | infrared | 9.8 | O 79%, Li 18% |
| 21 | 312.1 | 9.36 | Ag | Raman | 5.3 | Li 65%, O 34%; stretches Li–O |
| 22 | 330.4 | 9.91 | Au | infrared | 8.6 | O 85% |
| 23 | 332.0 | 9.95 | Ag | Raman | 7.6 | O 84%, Li 15% |
| 24 | 343.1 | 10.29 | Ag | Raman | 6.0 | O 63%, Li 36% |
| 25 | 345.0 | 10.34 | Ag | Raman | 5.0 | O 86% |
| 26 | 345.4 | 10.36 | Au | infrared | 7.4 | O 85% |
| 27 | 360.2 | 10.80 | Au | infrared | 9.4 | O 73%, Li 26% |
| 28 | 363.9 | 10.91 | Ag | Raman | 7.9 | O 86% |
| 29 | 384.7 | 11.53 | Au | infrared | 7.0 | Li 72%, O 28%; stretches Li–O |
| 30 | 398.3 | 11.94 | Ag | Raman | 10.5 | O 81%, Li 19% |
| 31 | 401.5 | 12.04 | Ag | Raman | 9.5 | O 72%, Li 27% |
| 32 | 405.8 | 12.17 | Au | infrared | 8.5 | O 59%, Li 40%; stretches Li–O |
| 33 | 426.3 | 12.78 | Ag | Raman | 8.8 | O 57%, Li 41% |
| 34 | 439.2 | 13.17 | Au | infrared | 10.0 | O 66%, Li 34%; stretches Li–O |
| 35 | 441.9 | 13.25 | Ag | Raman | 5.4 | O 90% |
| 36 | 462.6 | 13.87 | Ag | Raman | 5.8 | Li 56%, O 42%; stretches Li–O |
| 37 | 482.4 | 14.46 | Au | infrared | 9.4 | O 63%, Li 36% |
| 38 | 491.4 | 14.73 | Au | infrared | 3.3 | Li 80%, O 19%; stretches Li–O |
| 39 | 495.4 | 14.85 | Ag | Raman | 7.9 | Li 50%, O 49% |
| 40 | 529.7 | 15.88 | Au | infrared | 2.9 | Li 90%; stretches Li–O |
| 41 | 531.1 | 15.92 | Ag | Raman | 4.5 | Li 71%, O 27%; stretches Li–O |
| 42 | 543.4 | 16.29 | Au | infrared | 4.8 | Li 73%, O 25%; stretches Li–O |
| 43 | 551.7 | 16.54 | Ag | Raman | 7.9 | Li 63%, O 36%; stretches Li–O |
| 44 | 581.6 | 17.44 | Au | infrared | 8.9 | O 88% |
| 45 | 588.8 | 17.65 | Ag | Raman | 4.0 | Li 74%, O 24%; stretches Li–O |

The eigenvectors of the lowest and highest modes follow, weighted by mass and of unit length, with one partner of any degenerate set:

| Atom | 109 cm⁻¹ (Au) | 109 cm⁻¹ (Ag) | 111 cm⁻¹ (Ag) | 582 cm⁻¹ (Au) | 589 cm⁻¹ (Ag) |
| --- | --- | --- | --- | --- | --- |
| Li1 | -0.044 0.010 -0.021 | 0.035 -0.020 0.002 | -0.003 -0.053 0.049 | 0.030 0.125 0.155 | 0.239 0.064 -0.534 |
| Li2 | -0.044 0.010 -0.021 | -0.035 0.020 -0.002 | 0.003 0.053 -0.049 | 0.030 0.125 0.155 | -0.239 -0.064 0.534 |
| Li3 | 0.038 0.014 -0.003 | 0.010 0.004 0.032 | 0.025 0.045 0.031 | 0.113 -0.053 -0.044 | -0.013 0.081 -0.136 |
| Li4 | 0.038 0.014 -0.003 | -0.010 -0.004 -0.032 | -0.025 -0.045 -0.031 | 0.113 -0.053 -0.044 | 0.013 -0.081 0.136 |
| O1 | 0.016 0.024 -0.005 | -0.029 0.049 -0.002 | -0.016 0.067 0.002 | 0.148 0.367 0.059 | -0.030 0.005 0.157 |
| O2 | -0.020 0.016 -0.058 | -0.025 -0.082 0.029 | -0.009 -0.055 0.011 | 0.235 -0.244 0.049 | 0.010 0.003 -0.170 |
| O3 | 0.003 0.004 -0.004 | -0.037 -0.017 -0.021 | -0.023 -0.018 0.038 | -0.137 0.015 -0.182 | -0.110 0.038 -0.151 |
| O4 | -0.005 0.015 0.008 | 0.018 0.007 -0.025 | -0.014 -0.003 -0.002 | -0.270 -0.167 0.099 | -0.066 0.083 0.142 |
| O5 | -0.005 0.015 0.008 | -0.018 -0.007 0.025 | 0.014 0.003 0.002 | -0.270 -0.167 0.099 | 0.066 -0.083 -0.142 |
| O6 | 0.003 0.004 -0.004 | 0.037 0.017 0.021 | 0.023 0.018 -0.038 | -0.137 0.015 -0.182 | 0.110 -0.038 0.151 |
| O7 | -0.020 0.016 -0.058 | 0.025 0.082 -0.029 | 0.009 0.055 -0.011 | 0.235 -0.244 0.049 | -0.010 -0.003 0.170 |
| O8 | 0.016 0.024 -0.005 | 0.029 -0.049 0.002 | 0.016 -0.067 -0.002 | 0.148 0.367 0.059 | 0.030 -0.005 -0.157 |
| Sr1 | -0.527 -0.276 0.083 | 0.170 0.499 -0.328 | 0.063 0.176 -0.140 | 0.003 -0.019 0.009 | -0.030 -0.001 -0.033 |
| Sr2 | -0.527 -0.276 0.083 | -0.170 -0.499 0.328 | -0.063 -0.176 0.140 | 0.003 -0.019 0.009 | 0.030 0.001 0.033 |
| Th1 | 0.327 0.150 -0.031 | -0.127 0.217 0.186 | 0.170 -0.085 -0.624 | -0.020 0.007 -0.032 | -0.002 0.026 -0.057 |
| Th2 | 0.327 0.150 -0.031 | 0.127 -0.217 -0.186 | -0.170 0.085 0.624 | -0.020 0.007 -0.032 | 0.002 -0.026 0.057 |

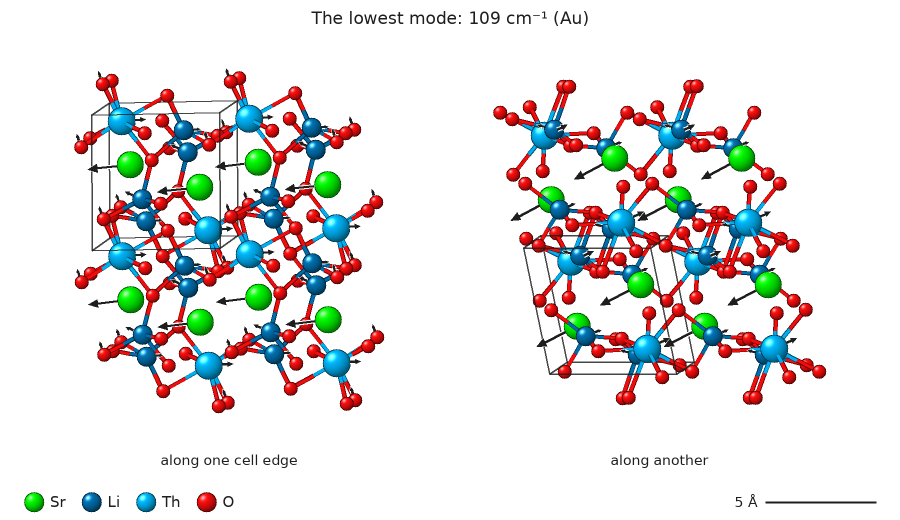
The lowest mode of polymorph F1 of SrLi2ThO4, at 109 cm⁻¹ (Au). Its kinetic energy and motion: Sr 72%, Th 26%. The arrows give the atoms' displacements, much enlarged and seen along two edges of the cell. Those under 15% of the largest are left out.

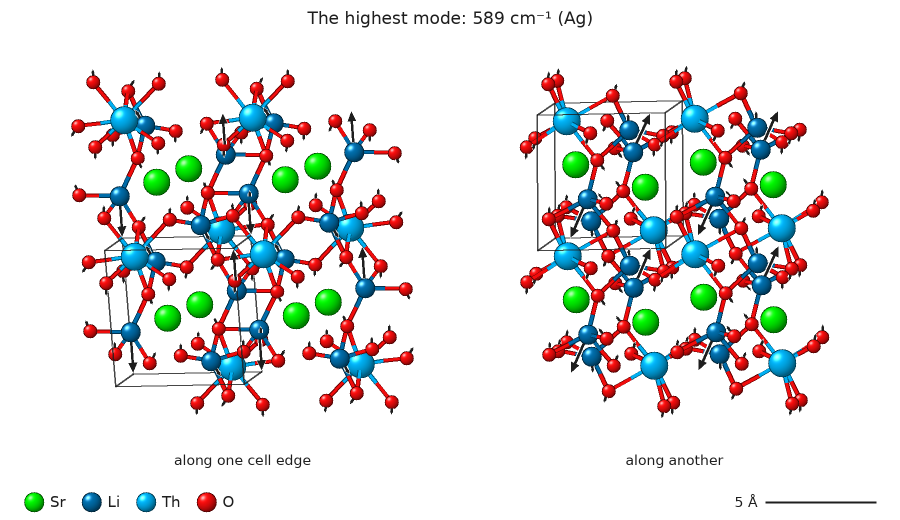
The highest mode of polymorph F1 of SrLi2ThO4, at 589 cm⁻¹ (Ag). Its kinetic energy and motion: Li 74%, O 24%; stretches Li–O. The arrows give the atoms' displacements, much enlarged and seen along two edges of the cell. Those under 15% of the largest are left out.

## Convergence and error bars

To test the settings, a mode was frozen in, by 0.03 Å for the atom that moves most, in both senses. The table has its normal coordinate Q in Å √amu, and the returned forces projected on it, in eV/(Å √amu). The frequency is 521.47 times the root of (F₋ − F₊)/2Q.

| Mode | k-mesh | Cutoff (eV) | Q | F₊ | F₋ | cm⁻¹ |
| --- | --- | --- | --- | --- | --- | --- |
| 246 cm⁻¹ (Au) | 4×4×4 | 500 | 0.30141 | -0.067133 | 0.067133 | 246.10 |
| 246 cm⁻¹ (Au) | 6×6×6 | 500 | 0.30141 | -0.067133 | 0.067133 | 246.10 |
| 246 cm⁻¹ (Au) | 4×4×4 | 650 | 0.30141 | -0.067077 | 0.067077 | 246.00 |
| 589 cm⁻¹ (Ag) | 4×4×4 | 500 | 0.13426 | -0.171504 | 0.171011 | 588.95 |
| 589 cm⁻¹ (Ag) | 6×6×6 | 500 | 0.13426 | -0.171506 | 0.171009 | 588.95 |
| 589 cm⁻¹ (Ag) | 4×4×4 | 650 | 0.13426 | -0.172093 | 0.170268 | 588.82 |

So the mode at 246 cm⁻¹ (Au) moves by 0.00 for the finer mesh, 0.10 for the higher cutoff, 0.10 for freezing the mode in place of single atoms and 0.03 for the noise in the force constants, which add in quadrature to ±0.2 cm⁻¹.

So the mode at 589 cm⁻¹ (Ag) moves by 0.00 for the finer mesh, 0.13 for the higher cutoff, 0.13 for freezing the mode in place of single atoms and 0.02 for the noise in the force constants, which add in quadrature to ±0.2 cm⁻¹.

The error bars are numerical, and rounded up. They leave out the functional's own error, which is usually the larger, and all effects of temperature.

## Against the learned potential

The search for structures calculated the same modes in its learned interatomic potential, PET-OMat (pet-omat-s v1.0.0), an open potential that learned PBE, and returned the frequencies in the last column.

| Place | DFT (cm⁻¹) | Potential (cm⁻¹) |
| --- | --- | --- |
| 1 | 109 | 100 |
| 2 | 109 | 102 |
| 3 | 111 | 107 |
| 4 | 131 | 126 |
| 5 | 134 | 129 |
| 6 | 143 | 139 |
| 7 | 157 | 159 |
| 8 | 174 | 161 |
| 9 | 182 | 173 |
| 10 | 216 | 208 |
| 11 | 229 | 219 |
| 12 | 246 | 231 |
| 13 | 255 | 247 |
| 14 | 259 | 247 |
| 15 | 264 | 254 |
| 16 | 276 | 263 |
| 17 | 286 | 274 |
| 18 | 295 | 286 |
| 19 | 299 | 297 |
| 20 | 308 | 297 |
| 21 | 312 | 314 |
| 22 | 330 | 316 |
| 23 | 332 | 322 |
| 24 | 343 | 325 |
| 25 | 345 | 333 |
| 26 | 345 | 335 |
| 27 | 360 | 347 |
| 28 | 364 | 350 |
| 29 | 385 | 371 |
| 30 | 398 | 383 |
| 31 | 402 | 389 |
| 32 | 406 | 392 |
| 33 | 426 | 408 |
| 34 | 439 | 417 |
| 35 | 442 | 424 |
| 36 | 463 | 444 |
| 37 | 482 | 461 |
| 38 | 491 | 470 |
| 39 | 495 | 476 |
| 40 | 530 | 496 |
| 41 | 531 | 511 |
| 42 | 543 | 515 |
| 43 | 552 | 522 |
| 44 | 582 | 558 |
| 45 | 589 | 566 |

Paired in order of frequency, the learned potential's 45 optical modes differ from DFT's by 15 cm⁻¹ in root mean square, and by 34 at most. Above 100 cm⁻¹ the potential is 3.9% lower at the median. Its lowest is 100 cm⁻¹ and its highest 566. Each method is on its own relaxed cell.

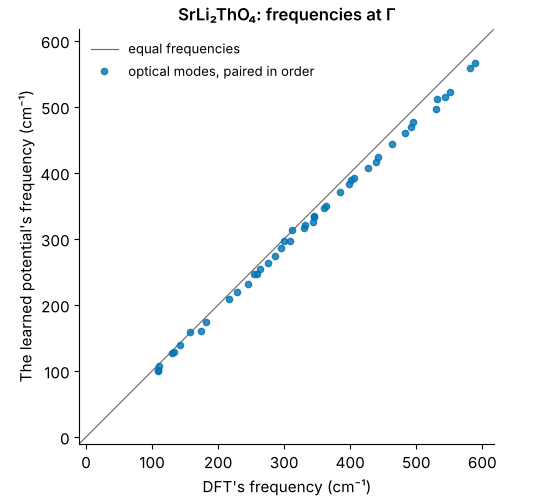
The optical frequencies at Γ of polymorph F1 of SrLi2ThO4, in the learned potential against DFT, paired in order of frequency and not by symmetry. An imaginary frequency is drawn as negative.

```
Our DFT code, r²SCAN+rVV10, a relaxation of the cell and the atoms: 16 atoms (P-1 at rest), 4×4×4 k-points, 500 eV, 9 s on one NVIDIA GB200 GPU
Our DFT code, r²SCAN+rVV10, the forces and stress at rest: 16 atoms (P-1 at rest), 4×4×4 k-points, 500 eV, 2 s on one NVIDIA GB200 GPU
Our DFT code, r²SCAN+rVV10, the forces of a displaced cell: 16 atoms (P-1 at rest), 4×4×4 k-points, 500 eV, 2 s (median of 48 runs) on one NVIDIA GB200 GPU
Our DFT code, r²SCAN+rVV10, the forces of a frozen mode: 16 atoms (P-1 at rest), 4×4×4 k-points, 500 eV, 2 s (median of 4 runs) on one NVIDIA GB200 GPU
Our DFT code, r²SCAN+rVV10, the forces of a frozen mode: 16 atoms (P-1 at rest), 6×6×6 k-points, 500 eV, 3 s (median of 4 runs) on one NVIDIA GB200 GPU
Our DFT code, r²SCAN+rVV10, the forces of a frozen mode: 16 atoms (P-1 at rest), 4×4×4 k-points, 650 eV, 3 s (median of 4 runs) on one NVIDIA GB200 GPU
```

## Limits

Only Γ was calculated, so these modes say nothing of distortions that enlarge the cell. They are harmonic, at 0 K.
